# Thermal expansion and heat capacity: Si4SnPbO12, polymorph F1

The nominal charges in Si4SnPbO12 are Si +4, Sn +4, Pb +4 and O -2.

The phonons here are calculated in the learned interatomic potential that was used for the structure search.

A harmonic crystal doesn't expand. A real one does because its frequencies change with strain, so that straining it can lower the phonons' free energy at the cost of some elastic energy. Two routes are taken. The first expands to first order about the static structure, which gives every direction. The second finds the least of the free energy over several volumes, which also gives the bulk modulus against temperature, but it keeps the static shape of the cell at each volume. Neither includes the change of frequency that the phonons' own amplitudes bring.

Polymorph F1's values are those of ordering F1-1 (P-31m, 18 atoms) alone. It stands for 100% of the weight at 300 K, which is its own and that of any other orderings that weren't calculated and are assigned to it. It is periodic, so disorder among the sites isn't included.

## Polymorph F1

The ordering (P-31m, 18 atoms) was taken from DFT and relaxed again in the learned potential, since phonons need a structure at rest in the forces that are used. Its volume went from 9.348 to 9.158 Å³ per atom, a change of −2.0%, and the furthest that an atom moved within the cell was 0.019 Å. The conventional cell is then a = 4.648, b = 4.648 and c = 8.812 Å, with α = 90.0°, β = 90.0° and γ = 120.0°.

The force constants come from moving each of the 18 atoms of the primitive cell by ±0.02 Å along three axes, in a supercell of 3600 atoms. On a mesh of 12×12×6 wave vectors, which avoids Γ, the frequencies reach 30.04 THz and average 15.66 THz. The lowest is 0.33 THz, so none on this mesh is imaginary.

The softest interpolated modes were calculated again in supercells that hold their wave vectors, which are given in the conventional cell's reciprocal axes.

| q | Atoms in the supercell | Lowest mode as interpolated (THz) | Calculated directly (THz) |
| --- | --- | --- | --- |
| (0, 0, −1/9) | 162 | 0.19i | 0.61 |
| (0, 0, 1/8) | 144 | 0.17i | 0.68 |

The mesh's modes are spread as follows, per atom of the crystal. Each mode is divided among the elements by their shares of its kinetic energy.

| Frequency (THz) | All | O | Si | Sn | Pb |
| --- | --- | --- | --- | --- | --- |
| 0.00 to 1.00 | 0.0009 | 0.0003 | 0.0002 | 0.0002 | 0.0003 |
| 1.00 to 2.00 | 0.0050 | 0.0014 | 0.0008 | 0.0009 | 0.0019 |
| 2.00 to 3.00 | 0.0199 | 0.0043 | 0.0026 | 0.0030 | 0.0100 |
| 3.00 to 4.01 | 0.1186 | 0.0094 | 0.0074 | 0.0094 | 0.0924 |
| 4.01 to 5.01 | 0.0620 | 0.0073 | 0.0044 | 0.0176 | 0.0327 |
| 5.01 to 6.01 | 0.1249 | 0.0178 | 0.0103 | 0.0809 | 0.0159 |
| 6.01 to 7.01 | 0.0872 | 0.0459 | 0.0220 | 0.0164 | 0.0029 |
| 7.01 to 8.01 | 0.1263 | 0.0766 | 0.0309 | 0.0166 | 0.0022 |
| 8.01 to 9.01 | 0.0580 | 0.0351 | 0.0172 | 0.0049 | 0.0008 |
| 9.01 to 10.01 | 0.1066 | 0.0703 | 0.0331 | 0.0023 | 0.0010 |
| 10.01 to 11.02 | 0.1020 | 0.0743 | 0.0250 | 0.0020 | 0.0007 |
| 11.02 to 12.02 | 0.1223 | 0.0734 | 0.0468 | 0.0015 | 0.0007 |
| 12.02 to 13.02 | 0.0916 | 0.0623 | 0.0273 | 0.0012 | 0.0007 |
| 13.02 to 14.02 | 0.1757 | 0.1409 | 0.0314 | 0.0020 | 0.0014 |
| 14.02 to 15.02 | 0.1631 | 0.1215 | 0.0377 | 0.0030 | 0.0009 |
| 15.02 to 16.02 | 0.1343 | 0.1039 | 0.0291 | 0.0008 | 0.0004 |
| 16.02 to 17.02 | 0.1659 | 0.1345 | 0.0304 | 0.0007 | 0.0003 |
| 17.02 to 18.02 | 0.1348 | 0.0952 | 0.0388 | 0.0005 | 0.0002 |
| 18.02 to 19.03 | 0.1303 | 0.0942 | 0.0356 | 0.0003 | 0.0001 |
| 19.03 to 20.03 | 0.1483 | 0.1010 | 0.0470 | 0.0002 | 0.0001 |
| 20.03 to 21.03 | 0.1569 | 0.1128 | 0.0438 | 0.0002 | 0.0001 |
| 21.03 to 22.03 | 0.1596 | 0.1258 | 0.0336 | 0.0002 | 0.0001 |
| 22.03 to 23.03 | 0.0730 | 0.0469 | 0.0260 | 0.0001 | 0.0001 |
| 23.03 to 24.03 | 0.1228 | 0.0925 | 0.0302 | 0.0001 | 0.0000 |
| 24.03 to 25.03 | 0.1224 | 0.1128 | 0.0093 | 0.0002 | 0.0001 |
| 25.03 to 26.04 | 0.2037 | 0.1874 | 0.0148 | 0.0010 | 0.0005 |
| 26.04 to 27.04 | 0.0306 | 0.0213 | 0.0091 | 0.0001 | 0.0001 |
| 27.04 to 28.04 | 0.0409 | 0.0245 | 0.0162 | 0.0002 | 0.0001 |
| 28.04 to 29.04 | 0.0103 | 0.0055 | 0.0047 | 0.0001 | 0.0000 |
| 29.04 to 30.04 | 0.0023 | 0.0012 | 0.0010 | 0.0000 | 0.0000 |

### Heat capacity and entropy

With x = hν/kT, a mode adds k·x²eˣ/(eˣ − 1)² to the heat capacity, k[x/(eˣ − 1) − ln(1 − e⁻ˣ)] to the entropy, and hν/2 + kT ln(1 − e⁻ˣ) to the free energy. These are averaged over the mesh, and given per atom. The mean square frequency is 290.90 THz², which corresponds to a Debye temperature of (h/k)·√(5⟨ν²⟩/3) = 1057 K.

| T (K) | Free energy (meV) | Energy (meV) | Entropy (k) | Cv (k) | Cv (J/(g K)) |
| --- | --- | --- | --- | --- | --- |
| 0 | 97.16 | 97.16 | 0.0000 | 0.0000 | 0.0000 |
| 30 | 97.16 | 97.18 | 0.0079 | 0.0280 | 0.0066 |
| 40 | 97.15 | 97.22 | 0.0209 | 0.0667 | 0.0158 |
| 50 | 97.12 | 97.30 | 0.0409 | 0.1163 | 0.0276 |
| 75 | 96.96 | 97.70 | 0.1153 | 0.2647 | 0.0629 |
| 100 | 96.61 | 98.45 | 0.2143 | 0.4348 | 0.1033 |
| 125 | 96.02 | 99.59 | 0.3311 | 0.6217 | 0.1476 |
| 150 | 95.17 | 101.14 | 0.4617 | 0.8182 | 0.1943 |
| 200 | 92.57 | 105.51 | 0.7509 | 1.2057 | 0.2863 |
| 250 | 88.67 | 111.46 | 1.0576 | 1.5458 | 0.3671 |
| 300 | 83.45 | 118.74 | 1.3648 | 1.8222 | 0.4327 |
| 350 | 76.93 | 127.08 | 1.6627 | 2.0396 | 0.4843 |
| 400 | 69.15 | 136.24 | 1.9466 | 2.2087 | 0.5245 |
| 450 | 60.18 | 146.05 | 2.2146 | 2.3406 | 0.5558 |
| 500 | 50.08 | 156.37 | 2.4668 | 2.4442 | 0.5804 |
| 600 | 26.81 | 178.12 | 2.9266 | 2.5927 | 0.6157 |
| 700 | −0.20 | 200.91 | 3.3341 | 2.6904 | 0.6389 |
| 800 | −30.53 | 224.40 | 3.6980 | 2.7576 | 0.6548 |
| 900 | −63.83 | 248.38 | 4.0257 | 2.8054 | 0.6662 |
| 1000 | −99.83 | 272.72 | 4.3232 | 2.8406 | 0.6746 |

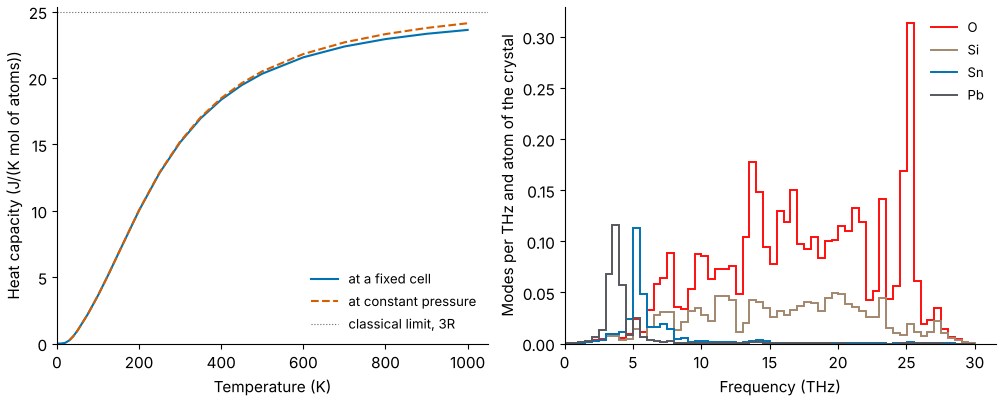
The lattice's heat capacity in F1 (left), and the density of the phonons from which it comes, divided among the elements by their shares of each mode's kinetic energy (right).

### Stiffness

The cell was strained by ±0.6% in each of the six Voigt directions, with shears as engineering strains, and its atoms were relaxed each time. x, y and z are the Cartesian axes in which the conventional cell's unit vectors are a = (1.000, 0.000, 0.000), b = (−0.500, 0.866, 0.000), c = (0.000, 0.000, 1.000). Stresses are in GPa, and positive in tension.

| Strain | xx | yy | zz | yz | xz | xy | Energy (meV/atom) | Largest shift (Å) |
| --- | --- | --- | --- | --- | --- | --- | --- | --- |
| +xx | 3.069 | 1.008 | 0.874 | 0.000 | 0.161 | 0.000 | 0.533 | 0.002 |
| −xx | −3.183 | −1.052 | −0.921 | 0.000 | −0.178 | 0.000 | 0.547 | 0.002 |
| +yy | 1.014 | 3.065 | 0.875 | 0.000 | −0.161 | 0.000 | 0.533 | 0.002 |
| −yy | −1.044 | −3.187 | −0.919 | 0.000 | 0.178 | 0.000 | 0.547 | 0.002 |
| +zz | 0.871 | 0.871 | 2.385 | 0.000 | 0.000 | 0.000 | 0.415 | 0.004 |
| −zz | −0.923 | −0.923 | −2.454 | 0.000 | 0.000 | 0.000 | 0.423 | 0.004 |
| +yz | −0.007 | −0.010 | −0.013 | 0.885 | 0.002 | −0.170 | 0.155 | 0.006 |
| −yz | −0.007 | −0.010 | −0.013 | −0.885 | 0.002 | 0.170 | 0.156 | 0.006 |
| +xz | 0.160 | −0.178 | −0.014 | 0.000 | 0.882 | 0.000 | 0.155 | 0.006 |
| −xz | −0.179 | 0.163 | −0.013 | 0.000 | −0.887 | 0.000 | 0.156 | 0.006 |
| +xy | −0.012 | −0.007 | −0.005 | −0.170 | −0.001 | 1.048 | 0.184 | 0.001 |
| −xy | −0.012 | −0.008 | −0.005 | 0.170 | −0.001 | −1.048 | 0.184 | 0.001 |

Each column of the stiffness is the difference between two such stresses over 0.012. So C₁₁ = (3.069 − (−3.183))/0.012 = 521.0 GPa. Making the matrix symmetric and giving it the relaxed structure's symmetry changes no entry by more than 0.2 GPa.

| C (GPa) | xx | yy | zz | yz | xz | xy |
| --- | --- | --- | --- | --- | --- | --- |
| xx | 520.9 | 171.6 | 149.6 | 0.0 | 28.3 | 0.0 |
| yy | 171.6 | 520.9 | 149.6 | 0.0 | −28.3 | 0.0 |
| zz | 149.6 | 149.6 | 403.2 | 0.0 | 0.0 | 0.0 |
| yz | 0.0 | 0.0 | 0.0 | 147.5 | 0.0 | −28.3 |
| xz | 28.3 | −28.3 | 0.0 | 0.0 | 147.5 | 0.0 |
| xy | 0.0 | 0.0 | 0.0 | −28.3 | 0.0 | 174.7 |

Its least eigenvalue is 129.7 GPa, so it resists every strain. Its inverse is the compliance S, and one over the sum of S's upper left nine entries is the static bulk modulus under even pressure, 260.3 GPa.

### Grüneisen parameters

The force constants were calculated again in each of the twelve strained cells. A mode with eigenvector e and angular frequency ω then has γᵢ = −⟨e|∂D/∂εᵢ|e⟩/(2ω²) = −∂ln ω/∂εᵢ, where D is the dynamical matrix, and its volume parameter is the mean of γ along x, y and z. The optical modes at Γ are these. Each tensor is given the relaxed structure's symmetry, since a supercell can have less. Modes within 0.005 THz share their mean. No separate long-range electric term is added to the phonons, so the splitting of longitudinal from transverse optical modes is missing at Γ and rough near it.

| Mode | THz | Mostly | γ xx | γ yy | γ zz | γ volume |
| --- | --- | --- | --- | --- | --- | --- |
| 4 | 4.43 | Pb 59% | 1.34 | 1.34 | 2.56 | 1.75 |
| 5 | 4.44 | Pb 58% | 1.34 | 1.34 | 2.56 | 1.75 |
| 6 | 5.81 | O 61% | 1.23 | 1.23 | 3.03 | 1.83 |
| 7 | 5.82 | O 61% | 1.23 | 1.23 | 3.03 | 1.83 |
| 8 | 5.83 | Pb 54% | 0.88 | 0.88 | 0.01 | 0.59 |
| 9 | 7.57 | Sn 72% | 0.97 | 0.97 | 0.48 | 0.81 |
| 10 | 7.59 | Sn 46% | 1.04 | 1.04 | 2.31 | 1.46 |
| 11 | 7.59 | Sn 46% | 1.05 | 1.05 | 2.39 | 1.50 |
| 12 | 8.19 | O 65% | 0.91 | 0.91 | 1.99 | 1.27 |
| 13 | 9.66 | O 97% | 0.25 | 0.25 | −0.14 | 0.12 |
| 14 | 9.67 | O 97% | 0.25 | 0.25 | −0.14 | 0.12 |
| 15 | 10.83 | Si 92% | 0.76 | 0.76 | 0.71 | 0.74 |
| 16 | 11.21 | Si 93% | 0.77 | 0.77 | 1.02 | 0.85 |
| 17 | 11.23 | O 97% | 0.26 | 0.26 | 1.15 | 0.56 |
| 18 | 11.23 | O 97% | 0.26 | 0.26 | 1.15 | 0.56 |
| 19 | 13.90 | O 79% | 0.67 | 0.67 | 0.73 | 0.69 |
| 20 | 13.91 | O 80% | 0.65 | 0.65 | 0.75 | 0.68 |
| 21 | 14.17 | O 86% | 1.01 | 1.01 | 1.42 | 1.15 |
| 22 | 14.17 | O 86% | 1.01 | 1.01 | 1.42 | 1.15 |
| 23 | 14.60 | O 87% | 1.33 | 1.33 | 1.23 | 1.30 |
| 24 | 14.81 | O 88% | 1.45 | 1.45 | 1.69 | 1.53 |
| 25 | 15.13 | O 91% | 1.19 | 1.19 | 0.78 | 1.05 |
| 26 | 15.95 | O 98% | 0.81 | 0.81 | 1.06 | 0.89 |
| 27 | 16.41 | O 99% | 1.44 | 1.44 | 0.91 | 1.26 |
| 28 | 16.41 | O 99% | 1.44 | 1.44 | 0.91 | 1.26 |
| 29 | 17.11 | O 96% | 1.41 | 1.41 | 1.04 | 1.29 |
| 30 | 17.11 | O 96% | 1.41 | 1.41 | 1.04 | 1.29 |
| 31 | 17.84 | O 71% | 1.86 | 1.86 | 1.39 | 1.70 |
| 32 | 17.84 | O 71% | 1.86 | 1.86 | 1.39 | 1.70 |
| 33 | 18.53 | Si 93% | 1.29 | 1.29 | 0.71 | 1.09 |
| 34 | 18.54 | Si 93% | 1.29 | 1.29 | 0.71 | 1.09 |
| 35 | 18.65 | Si 87% | 1.34 | 1.34 | 0.85 | 1.18 |
| 36 | 18.66 | Si 87% | 1.34 | 1.34 | 0.85 | 1.18 |
| 37 | 19.11 | O 60% | 1.90 | 1.90 | 1.60 | 1.80 |
| 38 | 19.15 | O 60% | 1.90 | 1.90 | 1.70 | 1.83 |
| 39 | 20.43 | O 77% | 1.60 | 1.60 | 0.89 | 1.36 |
| 40 | 20.44 | O 77% | 1.61 | 1.61 | 0.93 | 1.38 |
| 41 | 20.48 | O 95% | 1.62 | 1.62 | 0.88 | 1.37 |
| 42 | 20.49 | O 94% | 1.60 | 1.60 | 0.89 | 1.37 |
| 43 | 20.76 | O 93% | 1.99 | 1.99 | 0.35 | 1.44 |
| 44 | 21.37 | O 95% | 1.83 | 1.83 | 0.51 | 1.39 |
| 45 | 21.90 | Si 63% | 1.71 | 1.71 | 0.56 | 1.33 |
| 46 | 23.00 | O 99% | 1.31 | 1.31 | 0.49 | 1.04 |
| 47 | 23.39 | O 99% | 1.26 | 1.26 | 0.60 | 1.04 |
| 48 | 24.61 | O 98% | 1.23 | 1.23 | 1.35 | 1.27 |
| 49 | 24.62 | O 98% | 1.23 | 1.23 | 1.35 | 1.27 |
| 50 | 24.97 | O 100% | 1.36 | 1.36 | 1.45 | 1.39 |
| 51 | 25.16 | O 97% | 1.29 | 1.29 | 1.36 | 1.31 |
| 52 | 25.30 | O 95% | 1.31 | 1.31 | 1.44 | 1.35 |
| 53 | 25.30 | O 95% | 1.31 | 1.31 | 1.44 | 1.35 |
| 54 | 28.92 | Si 50% | 1.35 | 1.35 | 0.65 | 1.12 |

Over the whole mesh, with the branches numbered by frequency at each wave vector:

| Branch | Range (THz) | Mean γ | Its standard deviation | Heat capacity at 300 K (k) | Mostly |
| --- | --- | --- | --- | --- | --- |
| 1 | 0.33 to 3.62 | 0.89 | 0.34 | 0.978 | Pb 72% |
| 2 | 0.64 to 3.83 | 1.19 | 0.23 | 0.976 | Pb 78% |
| 3 | 1.17 to 4.37 | 1.31 | 0.25 | 0.969 | Pb 81% |
| 4 | 3.24 to 5.39 | 1.11 | 0.25 | 0.952 | Sn 61% |
| 5 | 3.66 to 5.51 | 1.14 | 0.27 | 0.945 | Sn 61% |
| 6 | 4.96 to 6.19 | 1.17 | 0.25 | 0.934 | Sn 63% |
| 7 | 5.87 to 7.57 | 0.52 | 0.53 | 0.915 | O 56% |
| 8 | 6.20 to 7.75 | 0.60 | 0.36 | 0.902 | O 57% |
| 9 | 7.10 to 8.20 | 0.60 | 0.39 | 0.889 | O 59% |
| 10 | 7.31 to 8.52 | 0.61 | 0.35 | 0.877 | O 68% |
| 11 | 7.79 to 9.62 | 0.93 | 0.28 | 0.848 | O 59% |
| 12 | 8.19 to 10.29 | 0.94 | 0.25 | 0.834 | O 54% |
| 13 | 8.91 to 10.73 | 0.64 | 0.23 | 0.815 | O 73% |
| 14 | 9.65 to 11.04 | 0.72 | 0.24 | 0.801 | O 80% |
| 15 | 10.31 to 12.21 | 1.01 | 0.38 | 0.771 | O 62% |
| 16 | 10.70 to 12.28 | 0.94 | 0.33 | 0.759 | O 64% |
| 17 | 10.96 to 12.65 | 0.85 | 0.24 | 0.750 | O 56% |
| 18 | 11.06 to 12.72 | 0.87 | 0.24 | 0.740 | O 64% |
| 19 | 12.53 to 14.04 | 0.92 | 0.28 | 0.696 | O 86% |
| 20 | 12.84 to 14.12 | 1.08 | 0.31 | 0.687 | O 80% |
| 21 | 13.16 to 14.38 | 1.19 | 0.23 | 0.678 | O 79% |
| 22 | 13.22 to 14.49 | 1.22 | 0.28 | 0.672 | O 77% |
| 23 | 13.65 to 14.80 | 1.15 | 0.20 | 0.660 | O 77% |
| 24 | 13.91 to 15.02 | 1.31 | 0.16 | 0.650 | O 75% |
| 25 | 14.01 to 15.59 | 1.12 | 0.17 | 0.629 | O 74% |
| 26 | 14.41 to 15.92 | 1.16 | 0.25 | 0.619 | O 73% |
| 27 | 15.49 to 16.57 | 1.19 | 0.20 | 0.599 | O 78% |
| 28 | 15.69 to 17.06 | 1.30 | 0.17 | 0.586 | O 77% |
| 29 | 15.99 to 17.18 | 1.31 | 0.08 | 0.574 | O 86% |
| 30 | 16.23 to 17.41 | 1.37 | 0.14 | 0.564 | O 80% |
| 31 | 16.40 to 17.86 | 1.40 | 0.13 | 0.553 | O 72% |
| 32 | 17.25 to 18.13 | 1.40 | 0.13 | 0.534 | O 68% |
| 33 | 17.59 to 18.60 | 1.33 | 0.09 | 0.519 | O 74% |
| 34 | 17.77 to 18.81 | 1.32 | 0.08 | 0.509 | O 73% |
| 35 | 18.40 to 19.51 | 1.40 | 0.15 | 0.488 | O 68% |
| 36 | 18.69 to 19.78 | 1.38 | 0.13 | 0.478 | O 72% |
| 37 | 19.00 to 20.31 | 1.47 | 0.12 | 0.463 | O 67% |
| 38 | 19.13 to 20.52 | 1.46 | 0.14 | 0.451 | O 68% |
| 39 | 19.92 to 20.92 | 1.35 | 0.11 | 0.440 | O 71% |
| 40 | 20.12 to 21.30 | 1.27 | 0.09 | 0.429 | O 74% |
| 41 | 20.33 to 21.75 | 1.31 | 0.08 | 0.416 | O 78% |
| 42 | 20.37 to 21.88 | 1.32 | 0.07 | 0.407 | O 78% |
| 43 | 20.90 to 22.74 | 1.30 | 0.07 | 0.396 | O 73% |
| 44 | 21.30 to 23.00 | 1.28 | 0.08 | 0.383 | O 70% |
| 45 | 22.42 to 23.38 | 1.25 | 0.08 | 0.358 | O 73% |
| 46 | 22.95 to 23.72 | 1.29 | 0.09 | 0.349 | O 76% |
| 47 | 23.27 to 24.84 | 1.34 | 0.07 | 0.332 | O 79% |
| 48 | 23.84 to 24.91 | 1.36 | 0.09 | 0.316 | O 91% |
| 49 | 24.66 to 25.45 | 1.40 | 0.13 | 0.304 | O 94% |
| 50 | 24.91 to 25.49 | 1.23 | 0.12 | 0.300 | O 95% |
| 51 | 25.08 to 25.58 | 1.21 | 0.07 | 0.297 | O 94% |
| 52 | 25.12 to 25.70 | 1.20 | 0.07 | 0.294 | O 92% |
| 53 | 25.29 to 28.81 | 1.35 | 0.13 | 0.271 | O 74% |
| 54 | 26.66 to 30.04 | 1.21 | 0.08 | 0.243 | O 61% |

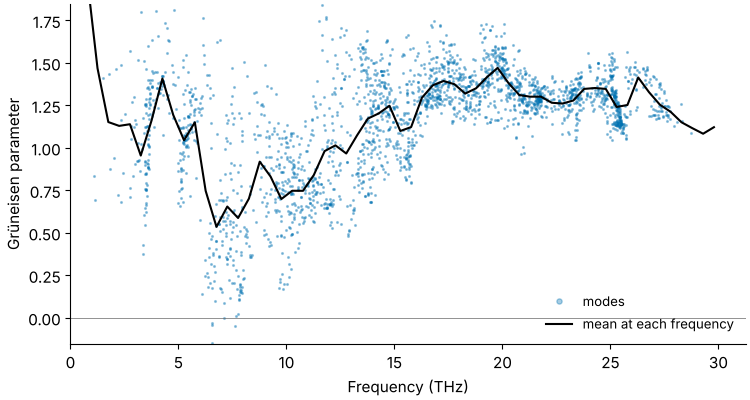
The volume Grüneisen parameters of 2,500 modes of F1 picked at random from the mesh, of which 5 lie outside the plot. A positive one softens as the crystal swells. Modes with a negative one hold 0.4% of the heat capacity at 300 K.

### Expansion to first order

Warming at a fixed cell builds up a thermal pressure, positive in compression, whose slope with temperature is Σ c·γᵢ/V over the modes, where c is a mode's heat capacity. Letting the cell yield turns that into α = S·Σ c·γ/V. At 300 K, Cv = 1.8222 k per atom and V = 9.158 Å³ per atom, so Cv/V = 2.7471 MPa/K.

| Direction | γ, weighted by heat capacity | Thermal pressure's slope (MPa/K) | α (10⁻⁶/K) |
| --- | --- | --- | --- |
| xx | 1.104 | 3.032 | 3.34 |
| yy | 1.104 | 3.032 | 3.34 |
| zz | 1.070 | 2.941 | 4.82 |
| yz | 0.000 | 0.000 | 0.00 |
| xz | 0.000 | 0.000 | 0.00 |
| xy | 0.000 | 0.000 | 0.00 |

The first three add up to a volume coefficient of 11.5×10⁻⁶/K, and the shears are engineering strains. The tensor's principal values are 3.3, 3.3, 4.8×10⁻⁶/K. Zero-point motion alone swells the static cell by 0.78% in volume. The heat capacity at constant pressure adds T·V·α·C·α, which is 0.0068 k per atom at 300 K.

| T (K) | γ = αBV/Cv | α along a (10⁻⁶/K) | along b | along c | α volume | Volume over the static one (%) | Cp (J/(K mol of atoms)) |
| --- | --- | --- | --- | --- | --- | --- | --- |
| 30 | 1.187 | 0.04 | 0.04 | 0.11 | 0.19 | 0.781 | 0.233 |
| 40 | 1.143 | 0.10 | 0.10 | 0.25 | 0.44 | 0.781 | 0.554 |
| 50 | 1.108 | 0.16 | 0.16 | 0.42 | 0.75 | 0.782 | 0.967 |
| 75 | 1.037 | 0.33 | 0.33 | 0.93 | 1.59 | 0.784 | 2.201 |
| 100 | 1.005 | 0.54 | 0.54 | 1.46 | 2.53 | 0.790 | 3.616 |
| 125 | 1.003 | 0.81 | 0.81 | 1.99 | 3.61 | 0.797 | 5.172 |
| 150 | 1.015 | 1.15 | 1.15 | 2.50 | 4.81 | 0.808 | 6.808 |
| 200 | 1.047 | 1.94 | 1.94 | 3.43 | 7.31 | 0.838 | 10.040 |
| 250 | 1.072 | 2.70 | 2.70 | 4.20 | 9.60 | 0.880 | 12.885 |
| 300 | 1.089 | 3.34 | 3.34 | 4.82 | 11.49 | 0.933 | 15.208 |
| 350 | 1.101 | 3.85 | 3.85 | 5.30 | 13.00 | 0.995 | 17.043 |
| 400 | 1.109 | 4.26 | 4.26 | 5.67 | 14.19 | 1.063 | 18.480 |
| 450 | 1.115 | 4.57 | 4.57 | 5.97 | 15.11 | 1.136 | 19.608 |
| 500 | 1.119 | 4.82 | 4.82 | 6.20 | 15.84 | 1.214 | 20.503 |
| 600 | 1.125 | 5.18 | 5.18 | 6.53 | 16.89 | 1.378 | 21.803 |
| 700 | 1.129 | 5.42 | 5.42 | 6.75 | 17.59 | 1.550 | 22.682 |
| 800 | 1.131 | 5.58 | 5.58 | 6.90 | 18.06 | 1.729 | 23.305 |
| 900 | 1.133 | 5.70 | 5.70 | 7.01 | 18.40 | 1.911 | 23.766 |
| 1000 | 1.134 | 5.78 | 5.78 | 7.09 | 18.65 | 2.097 | 24.121 |

Under 30 K the mesh is too coarse for the few modes that count.

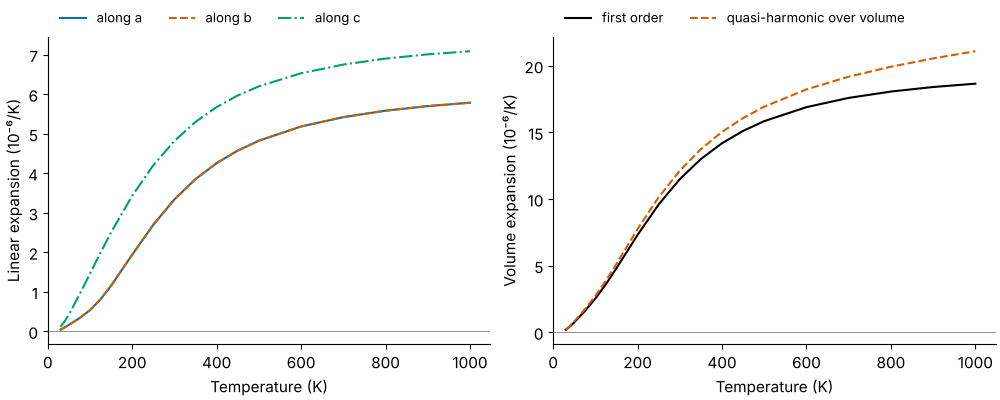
The coefficients of thermal expansion of F1, along the conventional cell's axes to first order (left) and of its volume (right). The quasi-harmonic curve ends where its least free energy leaves the volumes in the fit, or at 1,000 K.

### The quasi-harmonic approximation over volume

At each of these volumes the cell's shape and the atoms were relaxed in the static potential, and the phonons were calculated again. Energies are in meV per atom, the static one being measured from the static minimum.

| Change (%) | Volume (Å³/atom) | Static energy | Static pressure (GPa) | Lowest mode (THz) | Mean (THz) | Phonons' free energy at 0 K | 300 K | 600 K | 900 K | In the fit |
| --- | --- | --- | --- | --- | --- | --- | --- | --- | --- | --- |
| −3.5 | 8.838 | 9.77 | 10.101 | 0.36 | 16.340 | 101.37 | 88.40 | 34.00 | −53.90 | yes |
| −2.0 | 8.975 | 3.10 | 5.524 | 0.36 | 16.045 | 99.54 | 86.26 | 30.92 | −58.15 | yes |
| −1.0 | 9.067 | 0.76 | 2.681 | 0.37 | 15.852 | 98.34 | 84.86 | 28.87 | −60.98 | yes |
| 0.0 | 9.158 | 0.00 | 0.000 | 0.33 | 15.663 | 97.16 | 83.45 | 26.81 | −63.83 | yes |
| 1.0 | 9.250 | 0.73 | −2.529 | 0.36 | 15.478 | 96.02 | 82.08 | 24.76 | −66.67 | yes |
| 2.0 | 9.341 | 2.86 | −4.916 | 0.34 | 15.299 | 94.91 | 80.73 | 22.75 | −69.48 | yes |
| 3.5 | 9.479 | 8.53 | −8.250 | 0.33 | 15.039 | 93.30 | 78.74 | 19.75 | −73.67 | yes |
| 5.0 | 9.616 | 16.93 | −11.306 | 0.31 | 14.786 | 91.72 | 76.77 | 16.74 | −77.89 | yes |
| 7.0 | 9.799 | 32.00 | −14.984 | 0.33 | 14.453 | 89.66 | 74.14 | 12.67 | −83.62 | yes |
| 9.5 | 10.028 | 56.35 | −18.989 | 0.30 | 14.046 | 87.13 | 70.83 | 7.47 | −90.99 | yes |

The static energy is fitted by a third-order Birch–Murnaghan curve, which gives the calculated pressures within 0.03 GPa, and the phonons' free energy by a parabola, which misses it at 300 K by at most 0.046 meV per atom. Their sum F is least at the equilibrium volume. There B = V·∂²F/∂V², α = (∂s/∂V)/B with s the entropy, and Cp = Cv + T·V·B·α².

| T (K) | Volume (Å³/atom) | B (GPa) | α volume (10⁻⁶/K) | The same to first order | Cp (J/(K mol of atoms)) |
| --- | --- | --- | --- | --- | --- |
| 0 | 9.2296 | 254.4 | 0.0 | 0.0 | 0.000 |
| 50 | 9.2296 | 254.4 | 0.8 | 0.7 | 0.984 |
| 75 | 9.2299 | 254.3 | 1.7 | 1.6 | 2.230 |
| 100 | 9.2305 | 254.1 | 2.7 | 2.5 | 3.662 |
| 125 | 9.2311 | 253.9 | 3.9 | 3.6 | 5.237 |
| 150 | 9.2323 | 253.6 | 5.1 | 4.8 | 6.895 |
| 200 | 9.2353 | 252.8 | 7.7 | 7.3 | 10.158 |
| 250 | 9.2395 | 251.8 | 10.1 | 9.6 | 13.020 |
| 300 | 9.2445 | 250.7 | 12.1 | 11.5 | 15.347 |
| 350 | 9.2505 | 249.6 | 13.7 | 13.0 | 17.180 |
| 400 | 9.2573 | 248.3 | 15.0 | 14.2 | 18.614 |
| 450 | 9.2645 | 247.1 | 16.1 | 15.1 | 19.739 |
| 500 | 9.2722 | 245.8 | 16.9 | 15.8 | 20.630 |
| 600 | 9.2886 | 243.2 | 18.2 | 16.9 | 21.926 |
| 700 | 9.3058 | 240.5 | 19.2 | 17.6 | 22.804 |
| 800 | 9.3240 | 237.7 | 19.9 | 18.1 | 23.431 |
| 900 | 9.3430 | 235.0 | 20.6 | 18.4 | 23.900 |
| 1000 | 9.3624 | 232.2 | 21.1 | 18.7 | 24.266 |

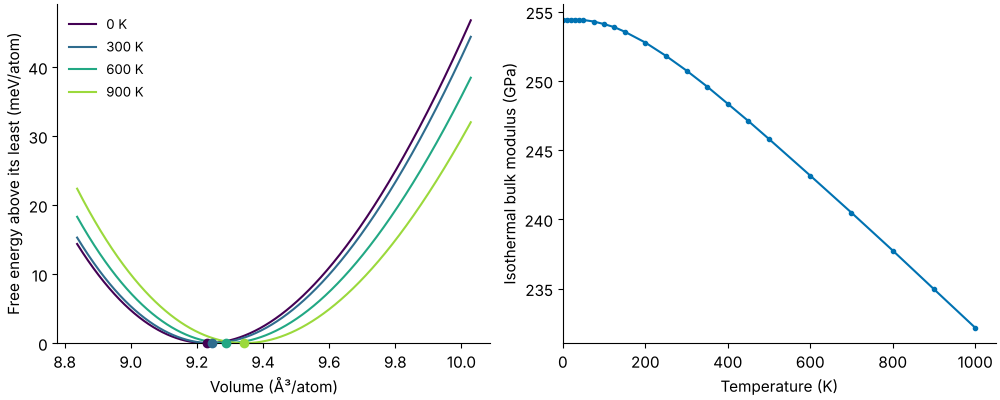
The fitted quasi-harmonic free energy of F1 against volume, each curve measured from its own lowest value, with a dot on each minimum that lies inside the range (left). The bulk modulus is the curvature at the minimum (right).

### Error bars

The first-order calculation was repeated with a supercell of 1638 atoms, a mesh of 10×10×4 and strains of ±1.0%. Its lowest mode is 0.71 THz. At 300 K the two runs give the following.

| Run | α along a (10⁻⁶/K) | along b | along c | α volume | γ = αBV/Cv | Static B (GPa) | Cp (J/(K mol of atoms)) | Entropy (J/(K mol of atoms)) |
| --- | --- | --- | --- | --- | --- | --- | --- | --- |
| Main | 3.34 | 3.34 | 4.82 | 11.49 | 1.09 | 260.34 | 15.21 | 11.35 |
| Repeated | 3.34 | 3.34 | 4.80 | 11.47 | 1.09 | 260.54 | 15.21 | 11.35 |

The fit over volume was repeated without an outer volume.

| Fit | B (GPa) | α volume (10⁻⁶/K) |
| --- | --- | --- |
| All volumes | 250.74 | 12.13 |
| Without the smallest | 250.57 | 12.09 |
| Without the largest | 251.50 | 12.10 |

The potential was tested against r²SCAN+rVV10 in a cell of 18 atoms of F1, at rest and with every atom moved at random by about 0.06 Å along each axis, one way and then the opposite way. The part of the forces that changes sign is harmonic, and the part that keeps its sign is anharmonic.

| Part | DFT's rms force (eV/Å) | The potential's over DFT's, by least squares | Rms miss |
| --- | --- | --- | --- |
| Harmonic | 1.7787 | 1.02 | 3% |
| Anharmonic | 0.5261 | 1.00 | 1% |

Scaling each set of constants to match DFT gives a further row. The expansion goes as the cubic constants over the square of the harmonic ones, γ as their plain ratio, B as the harmonic ones, and the entropy as −1.5R times their logarithm.

| Value | Source | Arithmetic | Change |
| --- | --- | --- | --- |
| Volume expansion, first order (10⁻⁶/K) | supercell, mesh and strain | 11.47 − 11.49 | −0.02 |
| Volume expansion, first order (10⁻⁶/K) | the two theories | 12.13 − 11.49 | 0.64 |
| Volume expansion, first order (10⁻⁶/K) | the potential against DFT | 11.49 × (1.02²/1.00 − 1) | 0.46 |
| Volume expansion, quasi-harmonic over volume (10⁻⁶/K) | the two theories | 11.49 − 12.13 | −0.64 |
| Volume expansion, quasi-harmonic over volume (10⁻⁶/K) | the fit's range | 12.09 − 12.13 | −0.04 |
| Volume expansion, quasi-harmonic over volume (10⁻⁶/K) | the potential against DFT | 12.13 × (1.02²/1.00 − 1) | 0.49 |
| Grüneisen parameter, αBV/Cv | supercell, mesh and strain | 1.09 − 1.09 | 0.00 |
| Grüneisen parameter, αBV/Cv | the two theories | 0.64 × 0.0948, which is BV/Cv in 10⁶ K | 0.06 |
| Grüneisen parameter, αBV/Cv | the potential against DFT | 1.09 × (1.02/1.00 − 1) | 0.02 |
| Cp (J/(K mol of atoms)) | supercell, mesh and strain | 15.21 − 15.21 | 0.00 |
| Cp (J/(K mol of atoms)) | the expansion's bar | 2 × 0.79/11.49 × 0.06, which is Cp − Cv | 0.01 |
| Vibrational entropy (J/(K mol of atoms)) | supercell, mesh and strain | 11.35 − 11.35 | 0.00 |
| Vibrational entropy (J/(K mol of atoms)) | the potential against DFT | 1.5R × ln 1.02 | 0.25 |
| Static bulk modulus (GPa) | supercell, mesh and strain | 260.54 − 260.34 | 0.20 |
| Static bulk modulus (GPa) | the potential against DFT | 260.34 × (1/1.02 − 1) | −5.10 |
| Bulk modulus, quasi-harmonic over volume (GPa) | the fit's range | 251.50 − 250.74 | 0.76 |
| Bulk modulus, quasi-harmonic over volume (GPa) | the potential against DFT | 250.74 × (1/1.02 − 1) | −4.92 |

A value's bar is the root of the sum of the squares of its changes, and at least one in the last place that is printed.

## The polymorph's values

| At 300 K | Value | Error bar | The bar covers |
| --- | --- | --- | --- |
| Volume expansion, first order (10⁻⁶/K) | 11.5 | ±0.8 | supercell, mesh and strain; the two theories; the potential against DFT |
| Volume expansion, quasi-harmonic over volume (10⁻⁶/K) | 12.1 | ±0.8 | the two theories; the fit's range; the potential against DFT |
| Grüneisen parameter, αBV/Cv | 1.09 | ±0.06 | supercell, mesh and strain; the two theories; the potential against DFT |
| Cp (J/(K mol of atoms)) | 15.21 | ±0.01 | supercell, mesh and strain; the expansion's bar |
| Vibrational entropy (J/(K mol of atoms)) | 11.35 | ±0.25 | supercell, mesh and strain; the potential against DFT |
| Static bulk modulus (GPa) | 260.3 | ±5.1 | supercell, mesh and strain; the potential against DFT |
| Bulk modulus, quasi-harmonic over volume (GPa) | 250.7 | ±5.0 | the fit's range; the potential against DFT |
| Cp (J/(g K)) | 0.434 | ±0.001 | supercell, mesh and strain; the expansion's bar |
| Debye temperature of the hot limit, from the mean square frequency (K) | 1057 | not calculated | nothing |

The linear expansion of F1 at 300 K, to first order and in 10⁻⁶/K, is:

| Run | Along a | Along b | Along c | Least principal value | Middle | Greatest |
| --- | --- | --- | --- | --- | --- | --- |
| Main | 3.3 | 3.3 | 4.8 | 3.3 | 3.3 | 4.8 |
| Repeated with other settings | 3.3 | 3.3 | 4.8 | 3.3 | 3.3 | 4.8 |

No bar covers anharmonicity beyond the quasi-harmonic level or the functional's error. The test against DFT enters only as overall ratios of the forces in a fixed cell, and strains nothing, so the potential's error can be far over these bars, most of all in the bulk modulus. With the force constants interpolated between the supercell's own wave vectors, F1 has imaginary modes down to 0.19i THz, which are left out of any sum that meets them. At q = (0, 0, −1/9) in the conventional cell's reciprocal axes, interpolation gives 0.19i THz, and a supercell that holds that wave vector gives 0.61 THz. So that mode is an artefact of the interpolation. No separate long-range electric term is added to the phonons, so the splitting of longitudinal from transverse optical modes is missing at Γ and rough near it. Values above room temperature assume that the phase survives.
